# The melt: density, structure, diffusion, conductivity and viscosity: Ca2Mn2Al6Fe5HgO20, polymorph F1

The nominal charges in Ca2Mn2Al6Fe5HgO20 are Ca +2, Mn +3, Al +3, Fe +2, Hg +2 and O -2.

Classical molecular dynamics of the melt in a learned interatomic potential, with diffusion from mean squared displacements and viscosity from the Green–Kubo relation. A melt has no memory of a polymorph, so this holds for the composition. The box holds 324 atoms for 82 ps, so the melt cannot part into two liquids or lose a gas as a real one might, and diffusion in so small a box is somewhat too slow. The nuclei are classical, and the potential has no explicit electrons.

A box of 324 atoms was melted at 2760 K and drawn out into a cube. Copies were run at 1.05, 1.2 and 1.35 times 2000 K, from which a slab of polymorph F1 showed signs of melting beside its melt in the runs on the crystal. The melting point may lie well below that. Each settled for 12 ps and was measured for 20 ps at zero pressure, and then ran for 50 ps at its mean volume with a weak thermostat. The time step was 2 fs.

A run is left out if it swelled to over 2.5 times the volume of the crystal at rest, as when something boils off, or if its volume drifted steadily by over 6% from the first three tenths of the measured stretch to the last three. So is any run hotter than one that swelled.

| T (K) | Volume over the crystal's | Drift (%) | Kept |
| --- | --- | --- | --- |
| 2100 | 1.21 ± 0.01 | -1.0 | yes |
| 2400 | 1.24 ± 0.01 | 0.0 | yes |
| 2700 | 1.28 ± 0.02 | 2.2 | yes |

## Density and heat capacity

The enthalpy is measured from the crystal at rest, whose volume is 11.45 Å³ per atom. Errors are from five blocks, and are doubled, since a melt's blocks are correlated. The density is 1.66054 × 31.992/V, where 31.992 is the mean atomic mass.

| T set (K) | T found (K) | Enthalpy (meV/atom) | V (Å³/atom) | Density (g/cm³) |
| --- | --- | --- | --- | --- |
| 2100 | 2056 | 750.3 ± 11.2 | 13.83 ± 0.06 | 3.840 ± 0.018 |
| 2400 | 2391 | 870.8 ± 11.0 | 14.22 ± 0.10 | 3.735 ± 0.026 |
| 2700 | 2744 | 1004.4 ± 10.5 | 14.65 ± 0.21 | 3.625 ± 0.051 |

A melt that is still settling, or boiling, shows a drift. These are successive tenths of each measured stretch, as the enthalpy and V.

| Tenth | 2100 K | 2400 K | 2700 K |
| --- | --- | --- | --- |
| 1 | 750.6, 14.04 | 866.3, 13.96 | 987.2, 14.36 |
| 2 | 755.8, 13.81 | 869.1, 14.18 | 987.0, 14.44 |
| 3 | 773.2, 13.94 | 856.2, 14.37 | 993.1, 14.45 |
| 4 | 766.5, 13.73 | 847.9, 14.32 | 1024.1, 14.75 |
| 5 | 752.7, 13.98 | 858.8, 14.33 | 1005.5, 14.92 |
| 6 | 733.3, 13.71 | 893.2, 14.31 | 1027.1, 14.91 |
| 7 | 743.5, 13.76 | 877.7, 14.25 | 1009.0, 14.54 |
| 8 | 730.2, 13.69 | 868.0, 14.20 | 1015.0, 14.43 |
| 9 | 749.2, 13.84 | 875.5, 14.27 | 1011.2, 14.96 |
| 10 | 748.0, 13.85 | 895.0, 14.05 | 984.9, 14.79 |

A straight line's slope is Σ (T − T̄) y / Σ (T − T̄)², with the temperatures found, and its error is from the points' errors or their scatter, whichever is larger. With y = ln V the expansion is 19.82/236726 = 84 ± 22 × 10⁻⁶/K, and with y the enthalpy the heat capacity is 87451/236726 = 0.3694 meV/K per atom, or 4.29 ± 0.26 k.

## Structure

g(r) is the density of one element's atoms at a distance r from another's, over their mean density. It was gathered in steps of 0.05 Å, and is printed in steps of 0.1 Å from the first that isn't empty.

At 2100 K:

| r (Å) | O–O | O–Al | O–Ca | O–Mn | O–Fe | O–Hg | Al–Al | Al–Ca | Al–Mn | Al–Fe | Al–Hg | Ca–Ca | Ca–Mn | Ca–Fe | Ca–Hg | Mn–Mn | Mn–Fe | Mn–Hg | Fe–Fe | Fe–Hg | Hg–Hg |
| --- | --- | --- | --- | --- | --- | --- | --- | --- | --- | --- | --- | --- | --- | --- | --- | --- | --- | --- | --- | --- | --- |
| 1.45 | 0 | 0.01 | 0 | 0 | 0 | 0 | 0 | 0 | 0 | 0 | 0 | 0 | 0 | 0 | 0 | 0 | 0 | 0 | 0 | 0 | 0 |
| 1.55 | 0 | 0.58 | 0 | 0.01 | 0.03 | 0 | 0 | 0 | 0 | 0 | 0 | 0 | 0 | 0 | 0 | 0 | 0 | 0 | 0 | 0 | 0 |
| 1.65 | 0 | 4.62 | 0 | 0.16 | 0.57 | 0 | 0 | 0 | 0 | 0 | 0 | 0 | 0 | 0 | 0 | 0 | 0 | 0 | 0 | 0 | 0 |
| 1.75 | 0 | 8.19 | 0 | 0.90 | 2.70 | 0.01 | 0 | 0 | 0 | 0 | 0 | 0 | 0 | 0 | 0 | 0 | 0 | 0 | 0 | 0 | 0 |
| 1.85 | 0 | 6.35 | 0.03 | 2.25 | 4.95 | 0 | 0 | 0 | 0 | 0 | 0 | 0 | 0 | 0 | 0 | 0 | 0 | 0 | 0 | 0 | 0 |
| 1.95 | 0 | 3.01 | 0.28 | 3.61 | 4.90 | 0.21 | 0 | 0 | 0 | 0 | 0 | 0 | 0 | 0 | 0 | 0 | 0 | 0 | 0 | 0 | 0 |
| 2.05 | 0 | 1.25 | 1.01 | 3.41 | 3.11 | 0.37 | 0 | 0 | 0 | 0 | 0 | 0 | 0 | 0 | 0 | 0 | 0 | 0 | 0 | 0 | 0 |
| 2.15 | 0.02 | 0.55 | 2.04 | 2.88 | 1.98 | 0.54 | 0 | 0 | 0 | 0 | 0 | 0 | 0 | 0 | 0 | 0 | 0.01 | 0 | 0 | 0 | 0 |
| 2.25 | 0.09 | 0.26 | 2.96 | 2.00 | 1.15 | 0.58 | 0 | 0 | 0.01 | 0 | 0 | 0 | 0 | 0 | 0 | 0 | 0.02 | 0 | 0.06 | 0.04 | 0 |
| 2.35 | 0.28 | 0.16 | 2.85 | 1.42 | 0.76 | 0.61 | 0.05 | 0 | 0.01 | 0.03 | 0 | 0 | 0 | 0 | 0 | 0 | 0.08 | 0.06 | 0.15 | 0.11 | 0.37 |
| 2.45 | 0.63 | 0.12 | 2.43 | 1.00 | 0.48 | 0.73 | 0.21 | 0.01 | 0.12 | 0.10 | 0.03 | 0 | 0.03 | 0.01 | 0.03 | 0 | 0.22 | 0.18 | 0.35 | 0.33 | 2.69 |
| 2.55 | 1.13 | 0.12 | 1.99 | 0.74 | 0.39 | 0.84 | 0.44 | 0.07 | 0.30 | 0.28 | 0.04 | 0 | 0.03 | 0.05 | 0 | 0.05 | 0.36 | 0.57 | 0.51 | 0.60 | 5.32 |
| 2.65 | 1.67 | 0.15 | 1.58 | 0.63 | 0.33 | 0.85 | 0.78 | 0.19 | 0.62 | 0.59 | 0.13 | 0 | 0.06 | 0.11 | 0.12 | 0.65 | 0.70 | 1.00 | 0.85 | 0.78 | 5.52 |
| 2.75 | 2.11 | 0.17 | 1.21 | 0.51 | 0.31 | 0.86 | 1.12 | 0.46 | 1.01 | 0.89 | 0.22 | 0.02 | 0.22 | 0.26 | 0.19 | 1.04 | 1.24 | 0.95 | 1.35 | 1.18 | 3.81 |
| 2.85 | 2.31 | 0.22 | 0.97 | 0.48 | 0.32 | 0.83 | 1.74 | 1.04 | 1.56 | 1.15 | 0.41 | 0.04 | 0.36 | 0.56 | 0.35 | 1.26 | 1.43 | 1.10 | 1.67 | 1.02 | 4.08 |
| 2.95 | 2.25 | 0.28 | 0.87 | 0.54 | 0.35 | 0.96 | 2.31 | 1.60 | 1.88 | 1.48 | 0.69 | 0.06 | 0.80 | 0.96 | 0.64 | 1.16 | 1.85 | 1.23 | 1.94 | 1.17 | 3.49 |
| 3.05 | 2.01 | 0.33 | 0.73 | 0.47 | 0.42 | 1.03 | 2.75 | 2.06 | 2.12 | 1.79 | 0.85 | 0.21 | 1.01 | 1.39 | 0.93 | 2.08 | 1.87 | 1.52 | 2.13 | 1.45 | 3.64 |
| 3.15 | 1.72 | 0.43 | 0.67 | 0.53 | 0.46 | 1.07 | 2.88 | 2.57 | 2.21 | 1.84 | 0.99 | 0.37 | 1.52 | 1.71 | 1.21 | 1.47 | 2.34 | 1.23 | 2.15 | 1.51 | 3.05 |
| 3.25 | 1.46 | 0.55 | 0.62 | 0.54 | 0.52 | 1.02 | 2.81 | 2.69 | 2.05 | 1.95 | 1.26 | 0.50 | 1.68 | 1.85 | 1.22 | 1.68 | 1.98 | 1.33 | 2.25 | 1.27 | 1.87 |
| 3.35 | 1.20 | 0.68 | 0.58 | 0.65 | 0.63 | 1.07 | 2.40 | 2.78 | 1.96 | 1.92 | 1.19 | 0.71 | 1.51 | 2.03 | 1.40 | 1.62 | 2.05 | 1.39 | 2.25 | 1.60 | 2.20 |
| 3.45 | 1.01 | 0.81 | 0.61 | 0.67 | 0.71 | 1.09 | 1.60 | 2.62 | 1.86 | 1.66 | 1.12 | 0.90 | 1.89 | 1.86 | 1.45 | 1.43 | 2.03 | 1.32 | 1.93 | 1.43 | 2.54 |
| 3.55 | 0.90 | 0.90 | 0.67 | 0.76 | 0.81 | 1.05 | 1.07 | 2.42 | 1.54 | 1.29 | 1.39 | 1.17 | 1.94 | 1.90 | 1.26 | 1.45 | 1.89 | 1.27 | 1.67 | 1.39 | 1.68 |
| 3.65 | 0.81 | 1.04 | 0.70 | 0.82 | 0.87 | 1.01 | 0.72 | 2.21 | 1.32 | 1.03 | 1.20 | 1.32 | 1.81 | 1.79 | 1.18 | 1.56 | 1.61 | 1.05 | 1.53 | 1.57 | 1.11 |
| 3.75 | 0.76 | 1.11 | 0.77 | 0.86 | 0.96 | 1.11 | 0.54 | 1.85 | 1.09 | 0.81 | 1.38 | 1.15 | 1.46 | 1.64 | 1.15 | 1.30 | 1.26 | 1.14 | 1.21 | 1.29 | 1.75 |
| 3.85 | 0.70 | 1.20 | 0.83 | 0.98 | 1.08 | 0.97 | 0.44 | 1.68 | 0.83 | 0.63 | 1.21 | 1.26 | 1.39 | 1.56 | 1.25 | 1.08 | 1.17 | 1.09 | 1.05 | 1.37 | 1.23 |
| 3.95 | 0.67 | 1.31 | 0.89 | 1.06 | 1.13 | 0.90 | 0.43 | 1.29 | 0.74 | 0.55 | 1.02 | 1.02 | 1.47 | 1.34 | 1.25 | 0.72 | 0.96 | 1.05 | 0.76 | 1.25 | 0.63 |
| 4.05 | 0.68 | 1.37 | 0.95 | 1.12 | 1.20 | 0.98 | 0.49 | 1.11 | 0.67 | 0.48 | 1.08 | 0.95 | 1.37 | 1.19 | 0.92 | 0.79 | 0.84 | 1.04 | 0.68 | 1.24 | 1.08 |
| 4.15 | 0.66 | 1.49 | 0.98 | 1.19 | 1.24 | 0.97 | 0.49 | 0.91 | 0.61 | 0.52 | 1.00 | 1.01 | 1.15 | 1.08 | 0.99 | 0.71 | 0.69 | 0.94 | 0.61 | 1.30 | 0.86 |
| 4.25 | 0.66 | 1.52 | 1.08 | 1.25 | 1.30 | 0.96 | 0.55 | 0.82 | 0.57 | 0.50 | 1.02 | 0.66 | 0.96 | 0.93 | 1.26 | 0.65 | 0.69 | 0.91 | 0.62 | 1.20 | 0.70 |
| 4.35 | 0.69 | 1.54 | 1.12 | 1.25 | 1.37 | 1.00 | 0.61 | 0.71 | 0.59 | 0.55 | 0.91 | 0.71 | 0.99 | 0.80 | 0.93 | 0.57 | 0.70 | 0.96 | 0.58 | 1.05 | 0.71 |
| 4.45 | 0.73 | 1.49 | 1.23 | 1.33 | 1.35 | 0.97 | 0.71 | 0.67 | 0.57 | 0.57 | 0.94 | 0.61 | 0.88 | 0.76 | 0.94 | 0.57 | 0.60 | 0.79 | 0.63 | 1.03 | 0.85 |
| 4.55 | 0.77 | 1.37 | 1.24 | 1.33 | 1.35 | 1.04 | 0.70 | 0.55 | 0.68 | 0.64 | 0.83 | 0.63 | 0.84 | 0.63 | 0.88 | 0.59 | 0.65 | 0.94 | 0.62 | 1.08 | 0.65 |
| 4.65 | 0.83 | 1.24 | 1.32 | 1.32 | 1.30 | 1.06 | 0.87 | 0.55 | 0.61 | 0.65 | 0.80 | 0.65 | 0.84 | 0.65 | 0.82 | 0.59 | 0.67 | 0.87 | 0.68 | 1.25 | 0.49 |
| 4.75 | 0.89 | 1.15 | 1.32 | 1.26 | 1.20 | 1.00 | 0.99 | 0.56 | 0.64 | 0.68 | 0.85 | 0.63 | 0.79 | 0.64 | 0.79 | 0.67 | 0.72 | 1.07 | 0.68 | 1.07 | 0.62 |
| 4.85 | 0.95 | 0.98 | 1.32 | 1.21 | 1.11 | 1.07 | 1.04 | 0.64 | 0.68 | 0.79 | 0.87 | 0.55 | 0.72 | 0.65 | 0.87 | 0.67 | 0.77 | 1.00 | 0.79 | 0.95 | 0.69 |
| 4.95 | 1.03 | 0.89 | 1.24 | 1.10 | 1.02 | 1.02 | 1.11 | 0.64 | 0.80 | 0.81 | 0.77 | 0.63 | 0.78 | 0.69 | 0.80 | 0.62 | 0.72 | 0.96 | 0.84 | 0.95 | 0.55 |
| 5.05 | 1.12 | 0.83 | 1.18 | 1.03 | 0.96 | 1.05 | 1.23 | 0.73 | 0.85 | 0.92 | 0.79 | 0.55 | 0.77 | 0.67 | 0.97 | 0.74 | 0.81 | 0.98 | 0.92 | 0.96 | 0.69 |
| 5.15 | 1.19 | 0.77 | 1.16 | 0.95 | 0.88 | 1.06 | 1.21 | 0.72 | 0.94 | 0.99 | 0.92 | 0.69 | 0.87 | 0.77 | 0.80 | 0.81 | 0.93 | 0.86 | 0.97 | 1.07 | 0.82 |
| 5.25 | 1.21 | 0.76 | 1.07 | 0.93 | 0.85 | 1.02 | 1.29 | 0.86 | 1.02 | 1.03 | 0.84 | 0.63 | 0.83 | 0.79 | 0.91 | 0.82 | 1.01 | 0.98 | 1.04 | 0.95 | 0.64 |
| 5.35 | 1.25 | 0.74 | 1.01 | 0.83 | 0.81 | 1.04 | 1.35 | 0.87 | 1.06 | 1.10 | 0.94 | 0.67 | 0.87 | 0.86 | 0.90 | 0.86 | 0.94 | 0.87 | 1.09 | 1.07 | 0.49 |
| 5.45 | 1.25 | 0.76 | 0.94 | 0.85 | 0.77 | 1.01 | 1.39 | 0.95 | 1.09 | 1.12 | 0.85 | 0.80 | 0.93 | 0.91 | 0.87 | 0.81 | 1.11 | 1.00 | 1.17 | 1.00 | 0.73 |
| 5.55 | 1.23 | 0.78 | 0.88 | 0.80 | 0.77 | 1.05 | 1.30 | 0.99 | 1.18 | 1.19 | 0.90 | 0.65 | 0.94 | 0.99 | 1.08 | 0.98 | 1.13 | 0.95 | 1.20 | 1.06 | 0.48 |
| 5.65 | 1.20 | 0.80 | 0.83 | 0.80 | 0.79 | 1.03 | 1.32 | 1.13 | 1.23 | 1.21 | 0.90 | 0.88 | 1.08 | 1.07 | 1.04 | 1.17 | 1.14 | 1.03 | 1.26 | 1.12 | 0.64 |
| 5.75 | 1.16 | 0.83 | 0.84 | 0.82 | 0.79 | 0.98 | 1.33 | 1.13 | 1.29 | 1.21 | 0.84 | 0.90 | 1.05 | 1.11 | 0.98 | 1.12 | 1.24 | 1.04 | 1.16 | 1.12 | 0.58 |
| 5.85 | 1.12 | 0.87 | 0.81 | 0.79 | 0.82 | 1.03 | 1.27 | 1.17 | 1.28 | 1.20 | 0.90 | 0.96 | 1.13 | 1.20 | 1.17 | 1.10 | 1.25 | 1.03 | 1.26 | 1.17 | 0.39 |
| 5.95 | 1.05 | 0.90 | 0.80 | 0.82 | 0.87 | 1.00 | 1.23 | 1.24 | 1.19 | 1.15 | 0.95 | 1.10 | 1.17 | 1.21 | 1.04 | 1.04 | 1.23 | 1.18 | 1.27 | 1.16 | 0.48 |

At 2400 K:

| r (Å) | O–O | O–Al | O–Ca | O–Mn | O–Fe | O–Hg | Al–Al | Al–Ca | Al–Mn | Al–Fe | Al–Hg | Ca–Ca | Ca–Mn | Ca–Fe | Ca–Hg | Mn–Mn | Mn–Fe | Mn–Hg | Fe–Fe | Fe–Hg | Hg–Hg |
| --- | --- | --- | --- | --- | --- | --- | --- | --- | --- | --- | --- | --- | --- | --- | --- | --- | --- | --- | --- | --- | --- |
| 1.45 | 0 | 0.03 | 0 | 0 | 0 | 0 | 0 | 0 | 0 | 0 | 0 | 0 | 0 | 0 | 0 | 0 | 0 | 0 | 0 | 0 | 0 |
| 1.55 | 0 | 0.83 | 0 | 0.02 | 0.05 | 0 | 0 | 0 | 0 | 0 | 0 | 0 | 0 | 0 | 0 | 0 | 0 | 0 | 0 | 0 | 0 |
| 1.65 | 0 | 4.63 | 0 | 0.27 | 0.76 | 0 | 0 | 0 | 0 | 0 | 0 | 0 | 0 | 0 | 0 | 0 | 0 | 0 | 0 | 0 | 0 |
| 1.75 | 0 | 7.73 | 0 | 1.07 | 2.99 | 0.01 | 0 | 0 | 0 | 0 | 0 | 0 | 0 | 0 | 0 | 0 | 0 | 0 | 0 | 0 | 0 |
| 1.85 | 0 | 5.98 | 0.05 | 2.56 | 4.62 | 0.06 | 0 | 0 | 0 | 0 | 0 | 0 | 0 | 0 | 0 | 0 | 0 | 0 | 0 | 0 | 0 |
| 1.95 | 0 | 3.16 | 0.37 | 3.48 | 4.27 | 0.30 | 0 | 0 | 0 | 0 | 0 | 0 | 0 | 0 | 0 | 0 | 0 | 0 | 0 | 0 | 0 |
| 2.05 | 0 | 1.54 | 1.25 | 3.33 | 3.14 | 0.55 | 0 | 0 | 0 | 0 | 0 | 0 | 0 | 0 | 0 | 0 | 0 | 0 | 0.01 | 0 | 0 |
| 2.15 | 0.03 | 0.75 | 2.13 | 2.48 | 1.97 | 0.58 | 0 | 0 | 0 | 0 | 0 | 0 | 0 | 0 | 0 | 0 | 0 | 0 | 0.01 | 0 | 0 |
| 2.25 | 0.15 | 0.39 | 2.56 | 2.00 | 1.21 | 0.72 | 0.02 | 0 | 0.02 | 0.01 | 0.01 | 0 | 0 | 0 | 0 | 0 | 0.01 | 0.03 | 0.12 | 0.07 | 0 |
| 2.35 | 0.36 | 0.25 | 2.70 | 1.48 | 0.82 | 0.78 | 0.06 | 0 | 0.04 | 0.08 | 0.01 | 0 | 0 | 0 | 0 | 0.06 | 0.08 | 0.22 | 0.15 | 0.14 | 0.39 |
| 2.45 | 0.74 | 0.18 | 2.31 | 1.03 | 0.59 | 0.69 | 0.33 | 0.01 | 0.22 | 0.20 | 0.05 | 0 | 0.03 | 0.03 | 0.03 | 0.09 | 0.26 | 0.37 | 0.34 | 0.49 | 1.32 |
| 2.55 | 1.20 | 0.20 | 1.83 | 0.76 | 0.48 | 0.81 | 0.54 | 0.06 | 0.38 | 0.43 | 0.13 | 0 | 0.03 | 0.07 | 0.03 | 0.25 | 0.45 | 0.86 | 0.53 | 0.77 | 3.56 |
| 2.65 | 1.68 | 0.20 | 1.52 | 0.64 | 0.41 | 0.74 | 0.96 | 0.14 | 0.76 | 0.84 | 0.17 | 0.03 | 0.18 | 0.19 | 0.10 | 0.31 | 0.75 | 1.32 | 0.97 | 1.04 | 3.60 |
| 2.75 | 1.96 | 0.20 | 1.18 | 0.54 | 0.39 | 0.93 | 1.27 | 0.49 | 1.02 | 1.16 | 0.30 | 0.05 | 0.20 | 0.30 | 0.19 | 0.76 | 1.02 | 1.19 | 1.16 | 0.96 | 3.16 |
| 2.85 | 2.15 | 0.24 | 0.95 | 0.54 | 0.39 | 0.91 | 1.65 | 0.82 | 1.55 | 1.49 | 0.53 | 0.11 | 0.60 | 0.71 | 0.71 | 1.02 | 1.34 | 1.61 | 1.40 | 1.04 | 2.59 |
| 2.95 | 2.10 | 0.30 | 0.80 | 0.49 | 0.40 | 0.94 | 2.10 | 1.26 | 1.96 | 1.76 | 0.64 | 0.35 | 0.77 | 0.96 | 0.83 | 1.31 | 1.44 | 1.10 | 1.49 | 1.21 | 2.73 |
| 3.05 | 1.88 | 0.37 | 0.77 | 0.49 | 0.45 | 1.00 | 2.37 | 1.66 | 2.12 | 2.10 | 1.00 | 0.39 | 1.21 | 1.35 | 1.19 | 1.60 | 1.84 | 1.32 | 1.68 | 1.33 | 2.26 |
| 3.15 | 1.71 | 0.45 | 0.69 | 0.51 | 0.49 | 1.02 | 2.49 | 2.03 | 2.14 | 2.11 | 1.03 | 0.57 | 1.61 | 1.75 | 1.53 | 1.19 | 1.75 | 1.36 | 1.74 | 1.33 | 2.70 |
| 3.25 | 1.47 | 0.58 | 0.64 | 0.59 | 0.56 | 1.09 | 2.43 | 2.11 | 2.10 | 2.08 | 1.31 | 0.48 | 1.61 | 1.92 | 1.49 | 1.54 | 1.89 | 1.44 | 1.84 | 1.44 | 2.27 |
| 3.35 | 1.24 | 0.64 | 0.62 | 0.67 | 0.64 | 1.04 | 2.03 | 2.26 | 2.10 | 1.87 | 1.21 | 0.92 | 1.74 | 1.92 | 1.59 | 1.24 | 1.85 | 1.32 | 1.53 | 1.28 | 1.88 |
| 3.45 | 1.08 | 0.74 | 0.63 | 0.70 | 0.74 | 1.05 | 1.46 | 2.24 | 1.91 | 1.74 | 1.15 | 1.17 | 1.79 | 1.99 | 1.16 | 1.32 | 1.86 | 1.31 | 1.69 | 1.39 | 1.83 |
| 3.55 | 0.95 | 0.85 | 0.68 | 0.77 | 0.78 | 1.01 | 1.16 | 2.01 | 1.60 | 1.52 | 1.14 | 1.15 | 1.81 | 1.83 | 1.34 | 1.36 | 1.70 | 1.29 | 1.50 | 1.39 | 1.60 |
| 3.65 | 0.86 | 1.02 | 0.71 | 0.80 | 0.85 | 1.03 | 0.73 | 1.83 | 1.39 | 1.18 | 1.12 | 1.29 | 1.64 | 1.83 | 1.19 | 1.31 | 1.50 | 1.43 | 1.24 | 1.21 | 1.69 |
| 3.75 | 0.81 | 1.11 | 0.74 | 0.89 | 0.94 | 0.99 | 0.59 | 1.68 | 1.12 | 0.96 | 1.30 | 1.15 | 1.82 | 1.75 | 1.25 | 1.22 | 1.43 | 1.35 | 1.03 | 1.24 | 1.49 |
| 3.85 | 0.75 | 1.17 | 0.80 | 0.99 | 1.04 | 0.93 | 0.49 | 1.46 | 1.03 | 0.79 | 1.27 | 1.50 | 1.45 | 1.68 | 1.28 | 0.83 | 1.18 | 1.10 | 0.86 | 1.17 | 1.22 |
| 3.95 | 0.70 | 1.27 | 0.88 | 1.06 | 1.12 | 0.99 | 0.47 | 1.30 | 0.79 | 0.68 | 1.14 | 1.54 | 1.26 | 1.60 | 1.11 | 1.09 | 0.96 | 1.05 | 0.78 | 1.07 | 1.11 |
| 4.05 | 0.70 | 1.34 | 0.90 | 1.09 | 1.20 | 0.98 | 0.45 | 1.04 | 0.78 | 0.63 | 1.07 | 1.50 | 1.15 | 1.21 | 1.00 | 0.75 | 0.85 | 1.00 | 0.62 | 1.21 | 1.28 |
| 4.15 | 0.69 | 1.41 | 0.97 | 1.16 | 1.24 | 0.89 | 0.45 | 0.94 | 0.68 | 0.58 | 0.94 | 1.28 | 1.10 | 1.20 | 1.08 | 0.60 | 0.78 | 1.02 | 0.61 | 1.15 | 1.22 |
| 4.25 | 0.69 | 1.46 | 1.02 | 1.22 | 1.28 | 1.00 | 0.53 | 0.82 | 0.71 | 0.64 | 0.96 | 1.18 | 1.09 | 0.92 | 1.05 | 0.66 | 0.81 | 0.90 | 0.68 | 1.03 | 0.84 |
| 4.35 | 0.70 | 1.45 | 1.10 | 1.26 | 1.34 | 0.98 | 0.62 | 0.77 | 0.62 | 0.62 | 0.87 | 1.17 | 0.89 | 0.96 | 1.01 | 0.58 | 0.62 | 0.86 | 0.59 | 1.04 | 0.92 |
| 4.45 | 0.74 | 1.41 | 1.17 | 1.34 | 1.34 | 0.95 | 0.58 | 0.68 | 0.70 | 0.64 | 1.01 | 1.13 | 0.85 | 0.79 | 0.91 | 0.56 | 0.69 | 0.85 | 0.65 | 1.05 | 1.28 |
| 4.55 | 0.79 | 1.33 | 1.25 | 1.38 | 1.32 | 1.00 | 0.71 | 0.64 | 0.65 | 0.68 | 0.99 | 0.87 | 0.63 | 0.82 | 0.94 | 0.59 | 0.71 | 0.95 | 0.59 | 0.95 | 0.77 |
| 4.65 | 0.85 | 1.25 | 1.26 | 1.32 | 1.25 | 1.03 | 0.77 | 0.61 | 0.71 | 0.73 | 0.96 | 0.80 | 0.75 | 0.84 | 0.75 | 0.63 | 0.68 | 0.99 | 0.69 | 0.86 | 0.74 |
| 4.75 | 0.88 | 1.14 | 1.32 | 1.19 | 1.20 | 1.02 | 0.83 | 0.61 | 0.72 | 0.75 | 0.92 | 0.67 | 0.72 | 0.74 | 0.84 | 0.67 | 0.67 | 1.03 | 0.76 | 0.93 | 0.80 |
| 4.85 | 0.94 | 1.04 | 1.26 | 1.13 | 1.13 | 1.05 | 0.90 | 0.69 | 0.79 | 0.83 | 0.93 | 0.75 | 0.80 | 0.70 | 0.70 | 0.71 | 0.75 | 0.82 | 0.73 | 0.83 | 0.61 |
| 4.95 | 1.03 | 0.96 | 1.24 | 1.12 | 1.04 | 1.02 | 0.96 | 0.64 | 0.85 | 0.94 | 0.93 | 0.73 | 0.71 | 0.73 | 0.81 | 0.56 | 0.83 | 1.01 | 0.84 | 0.96 | 1.12 |
| 5.05 | 1.08 | 0.87 | 1.22 | 1.06 | 0.96 | 1.04 | 1.03 | 0.68 | 0.86 | 0.99 | 0.93 | 0.73 | 0.72 | 0.78 | 0.92 | 0.70 | 0.86 | 0.94 | 0.85 | 0.93 | 0.74 |
| 5.15 | 1.13 | 0.83 | 1.15 | 0.98 | 0.91 | 1.05 | 1.09 | 0.76 | 0.95 | 1.01 | 0.88 | 0.73 | 0.79 | 0.80 | 0.81 | 0.70 | 0.90 | 0.94 | 0.91 | 0.98 | 0.98 |
| 5.25 | 1.17 | 0.80 | 1.09 | 0.94 | 0.88 | 1.05 | 1.10 | 0.77 | 0.97 | 1.10 | 0.92 | 0.73 | 0.86 | 0.81 | 0.85 | 0.86 | 0.96 | 0.93 | 0.94 | 0.93 | 0.68 |
| 5.35 | 1.20 | 0.79 | 1.01 | 0.88 | 0.85 | 1.05 | 1.20 | 0.82 | 1.07 | 1.14 | 0.85 | 0.76 | 0.91 | 0.85 | 0.87 | 0.97 | 1.02 | 0.92 | 1.03 | 0.91 | 0.81 |
| 5.45 | 1.21 | 0.78 | 0.96 | 0.84 | 0.83 | 1.05 | 1.30 | 0.96 | 1.07 | 1.22 | 0.96 | 0.74 | 0.87 | 0.89 | 0.93 | 1.05 | 1.07 | 0.93 | 1.03 | 0.97 | 0.81 |
| 5.55 | 1.20 | 0.78 | 0.92 | 0.84 | 0.83 | 0.99 | 1.26 | 1.01 | 1.19 | 1.19 | 1.00 | 0.76 | 1.00 | 0.92 | 1.07 | 1.10 | 1.03 | 0.93 | 1.06 | 0.99 | 0.82 |
| 5.65 | 1.18 | 0.81 | 0.90 | 0.81 | 0.82 | 1.00 | 1.24 | 1.06 | 1.26 | 1.26 | 1.02 | 0.70 | 0.99 | 1.03 | 0.91 | 0.91 | 1.11 | 0.86 | 1.11 | 1.07 | 0.70 |
| 5.75 | 1.15 | 0.82 | 0.87 | 0.86 | 0.82 | 0.96 | 1.26 | 1.15 | 1.28 | 1.25 | 1.01 | 0.77 | 1.05 | 1.03 | 1.00 | 1.05 | 1.16 | 1.07 | 1.07 | 1.00 | 0.68 |
| 5.85 | 1.12 | 0.85 | 0.87 | 0.86 | 0.85 | 0.98 | 1.21 | 1.12 | 1.20 | 1.24 | 0.97 | 0.87 | 1.07 | 1.06 | 0.93 | 1.05 | 1.21 | 0.90 | 1.12 | 1.00 | 0.70 |
| 5.95 | 1.07 | 0.89 | 0.84 | 0.85 | 0.90 | 0.97 | 1.15 | 1.15 | 1.29 | 1.22 | 1.05 | 0.90 | 1.26 | 1.19 | 1.03 | 1.13 | 1.18 | 0.99 | 1.09 | 1.01 | 1.02 |

At 2700 K:

| r (Å) | O–O | O–Al | O–Ca | O–Mn | O–Fe | O–Hg | Al–Al | Al–Ca | Al–Mn | Al–Fe | Al–Hg | Ca–Ca | Ca–Mn | Ca–Fe | Ca–Hg | Mn–Mn | Mn–Fe | Mn–Hg | Fe–Fe | Fe–Hg | Hg–Hg |
| --- | --- | --- | --- | --- | --- | --- | --- | --- | --- | --- | --- | --- | --- | --- | --- | --- | --- | --- | --- | --- | --- |
| 1.45 | 0 | 0.04 | 0 | 0 | 0 | 0 | 0 | 0 | 0 | 0 | 0 | 0 | 0 | 0 | 0 | 0 | 0 | 0 | 0 | 0 | 0 |
| 1.55 | 0 | 0.98 | 0 | 0.02 | 0.07 | 0 | 0 | 0 | 0 | 0 | 0 | 0 | 0 | 0 | 0 | 0 | 0 | 0 | 0 | 0 | 0 |
| 1.65 | 0 | 4.91 | 0 | 0.35 | 0.94 | 0 | 0 | 0 | 0 | 0 | 0 | 0 | 0 | 0 | 0 | 0 | 0 | 0 | 0 | 0 | 0 |
| 1.75 | 0 | 7.41 | 0.01 | 1.40 | 2.98 | 0.01 | 0 | 0 | 0 | 0 | 0 | 0 | 0 | 0 | 0 | 0 | 0 | 0 | 0 | 0 | 0 |
| 1.85 | 0 | 5.91 | 0.08 | 2.56 | 4.57 | 0.11 | 0 | 0 | 0 | 0 | 0 | 0 | 0 | 0 | 0 | 0 | 0 | 0 | 0 | 0 | 0 |
| 1.95 | 0 | 3.30 | 0.45 | 3.27 | 4.24 | 0.33 | 0 | 0 | 0 | 0 | 0 | 0 | 0 | 0 | 0 | 0 | 0 | 0 | 0 | 0 | 0 |
| 2.05 | 0.01 | 1.62 | 1.35 | 3.26 | 2.98 | 0.58 | 0 | 0 | 0 | 0 | 0 | 0 | 0 | 0 | 0 | 0 | 0 | 0 | 0.01 | 0 | 0 |
| 2.15 | 0.05 | 0.78 | 2.16 | 2.52 | 1.94 | 0.76 | 0 | 0 | 0 | 0 | 0 | 0 | 0 | 0 | 0 | 0 | 0.02 | 0 | 0.06 | 0 | 0 |
| 2.25 | 0.17 | 0.44 | 2.49 | 1.99 | 1.32 | 0.76 | 0.02 | 0 | 0.02 | 0.02 | 0.01 | 0 | 0 | 0 | 0 | 0 | 0.07 | 0 | 0.16 | 0.03 | 0 |
| 2.35 | 0.39 | 0.28 | 2.62 | 1.46 | 0.85 | 0.73 | 0.15 | 0 | 0.03 | 0.07 | 0 | 0 | 0 | 0 | 0 | 0.20 | 0.12 | 0.03 | 0.22 | 0.09 | 0.41 |
| 2.45 | 0.78 | 0.22 | 2.16 | 1.05 | 0.66 | 0.80 | 0.33 | 0.02 | 0.16 | 0.20 | 0.01 | 0 | 0.03 | 0.02 | 0.03 | 0.09 | 0.33 | 0.18 | 0.41 | 0.38 | 1.37 |
| 2.55 | 1.20 | 0.20 | 1.82 | 0.80 | 0.51 | 0.83 | 0.54 | 0.08 | 0.42 | 0.46 | 0.13 | 0 | 0.07 | 0.09 | 0.03 | 0.34 | 0.57 | 0.77 | 0.65 | 0.76 | 3.09 |
| 2.65 | 1.61 | 0.20 | 1.47 | 0.71 | 0.43 | 0.75 | 1.03 | 0.20 | 0.82 | 0.78 | 0.25 | 0.05 | 0.12 | 0.19 | 0.13 | 0.42 | 0.79 | 0.77 | 0.87 | 0.73 | 4.35 |
| 2.75 | 1.93 | 0.21 | 1.20 | 0.57 | 0.39 | 0.77 | 1.41 | 0.52 | 1.16 | 1.18 | 0.33 | 0.07 | 0.25 | 0.31 | 0.27 | 0.86 | 1.17 | 0.99 | 1.22 | 0.82 | 4.44 |
| 2.85 | 2.06 | 0.25 | 0.94 | 0.51 | 0.41 | 0.78 | 1.62 | 0.91 | 1.49 | 1.54 | 0.59 | 0.11 | 0.48 | 0.66 | 0.59 | 0.85 | 1.38 | 1.38 | 1.52 | 1.18 | 4.60 |
| 2.95 | 2.02 | 0.29 | 0.90 | 0.51 | 0.44 | 0.93 | 1.97 | 1.35 | 1.69 | 1.68 | 0.73 | 0.28 | 0.80 | 0.96 | 0.77 | 1.42 | 1.63 | 1.45 | 1.69 | 1.08 | 3.52 |
| 3.05 | 1.90 | 0.36 | 0.78 | 0.57 | 0.46 | 0.83 | 2.33 | 1.80 | 1.90 | 1.82 | 0.80 | 0.38 | 0.98 | 1.21 | 0.88 | 1.67 | 1.75 | 1.53 | 1.68 | 1.04 | 4.89 |
| 3.15 | 1.67 | 0.46 | 0.71 | 0.53 | 0.51 | 0.96 | 2.42 | 2.14 | 1.95 | 1.92 | 1.03 | 0.73 | 1.47 | 1.47 | 1.15 | 1.88 | 1.82 | 1.26 | 1.81 | 1.16 | 2.48 |
| 3.25 | 1.43 | 0.55 | 0.67 | 0.60 | 0.59 | 0.98 | 2.38 | 2.20 | 1.97 | 2.05 | 1.12 | 0.72 | 1.40 | 1.60 | 1.40 | 1.84 | 1.76 | 1.77 | 1.82 | 1.50 | 2.47 |
| 3.35 | 1.27 | 0.63 | 0.63 | 0.67 | 0.66 | 0.98 | 2.07 | 2.30 | 1.98 | 1.85 | 1.29 | 0.86 | 1.75 | 1.86 | 1.02 | 1.65 | 1.95 | 1.66 | 1.70 | 1.03 | 2.39 |
| 3.45 | 1.10 | 0.74 | 0.64 | 0.72 | 0.71 | 0.99 | 1.47 | 2.18 | 1.75 | 1.71 | 1.16 | 1.17 | 1.62 | 1.68 | 1.28 | 1.58 | 1.69 | 1.46 | 1.60 | 1.35 | 2.01 |
| 3.55 | 0.98 | 0.85 | 0.68 | 0.78 | 0.80 | 0.95 | 1.13 | 2.07 | 1.47 | 1.43 | 1.29 | 1.23 | 1.65 | 1.68 | 1.30 | 1.43 | 1.61 | 1.36 | 1.59 | 1.24 | 2.54 |
| 3.65 | 0.90 | 0.96 | 0.73 | 0.76 | 0.85 | 0.95 | 0.84 | 1.97 | 1.43 | 1.19 | 1.21 | 1.38 | 1.91 | 1.59 | 1.29 | 1.60 | 1.47 | 1.13 | 1.39 | 1.30 | 1.34 |
| 3.75 | 0.82 | 1.05 | 0.77 | 0.88 | 0.94 | 0.95 | 0.56 | 1.76 | 1.19 | 1.01 | 1.18 | 1.43 | 1.51 | 1.46 | 1.34 | 1.29 | 1.30 | 1.35 | 1.22 | 1.14 | 1.44 |
| 3.85 | 0.76 | 1.16 | 0.80 | 0.94 | 1.03 | 0.92 | 0.53 | 1.65 | 1.01 | 0.82 | 1.12 | 1.50 | 1.60 | 1.44 | 1.08 | 0.95 | 1.18 | 1.10 | 1.10 | 1.25 | 1.77 |
| 3.95 | 0.75 | 1.25 | 0.86 | 0.99 | 1.12 | 1.00 | 0.44 | 1.39 | 0.83 | 0.72 | 1.10 | 1.33 | 1.18 | 1.31 | 1.12 | 0.92 | 0.97 | 0.98 | 0.89 | 1.04 | 1.33 |
| 4.05 | 0.70 | 1.33 | 0.86 | 1.08 | 1.19 | 1.01 | 0.45 | 1.19 | 0.68 | 0.66 | 1.12 | 1.30 | 1.30 | 1.25 | 1.17 | 0.86 | 0.97 | 1.23 | 0.73 | 1.08 | 1.50 |
| 4.15 | 0.72 | 1.39 | 0.97 | 1.17 | 1.26 | 0.97 | 0.44 | 0.99 | 0.70 | 0.64 | 1.12 | 1.50 | 1.06 | 1.06 | 1.16 | 0.92 | 0.77 | 1.04 | 0.80 | 1.03 | 1.39 |
| 4.25 | 0.70 | 1.44 | 1.03 | 1.21 | 1.32 | 1.01 | 0.54 | 0.88 | 0.68 | 0.66 | 0.98 | 1.37 | 1.13 | 0.90 | 1.05 | 0.88 | 0.74 | 1.11 | 0.68 | 0.97 | 1.36 |
| 4.35 | 0.72 | 1.45 | 1.13 | 1.26 | 1.33 | 0.97 | 0.56 | 0.85 | 0.64 | 0.64 | 0.97 | 0.95 | 0.98 | 0.85 | 0.88 | 0.71 | 0.68 | 0.81 | 0.62 | 1.01 | 1.15 |
| 4.45 | 0.76 | 1.40 | 1.16 | 1.26 | 1.33 | 0.95 | 0.62 | 0.78 | 0.65 | 0.65 | 0.77 | 1.08 | 0.85 | 0.83 | 0.73 | 0.76 | 0.74 | 1.06 | 0.75 | 0.89 | 0.98 |
| 4.55 | 0.78 | 1.34 | 1.21 | 1.35 | 1.29 | 1.06 | 0.62 | 0.74 | 0.72 | 0.73 | 0.97 | 1.01 | 0.80 | 0.74 | 0.98 | 0.70 | 0.67 | 0.90 | 0.70 | 0.88 | 0.79 |
| 4.65 | 0.84 | 1.22 | 1.27 | 1.27 | 1.27 | 1.04 | 0.76 | 0.70 | 0.65 | 0.73 | 1.01 | 0.85 | 0.83 | 0.70 | 0.91 | 0.61 | 0.68 | 0.89 | 0.78 | 0.95 | 0.73 |
| 4.75 | 0.90 | 1.17 | 1.26 | 1.24 | 1.22 | 1.03 | 0.84 | 0.64 | 0.73 | 0.83 | 0.84 | 0.89 | 0.76 | 0.74 | 0.89 | 0.66 | 0.68 | 0.93 | 0.74 | 0.80 | 0.73 |
| 4.85 | 0.96 | 1.05 | 1.28 | 1.21 | 1.11 | 1.07 | 0.85 | 0.68 | 0.74 | 0.86 | 0.93 | 0.79 | 0.70 | 0.74 | 0.86 | 0.67 | 0.79 | 0.95 | 0.81 | 0.95 | 0.79 |
| 4.95 | 1.00 | 0.96 | 1.27 | 1.09 | 1.05 | 1.06 | 0.95 | 0.66 | 0.85 | 0.92 | 0.96 | 0.76 | 0.79 | 0.69 | 0.80 | 0.68 | 0.75 | 0.92 | 0.84 | 0.96 | 0.70 |
| 5.05 | 1.06 | 0.90 | 1.21 | 1.04 | 0.98 | 1.03 | 0.95 | 0.71 | 0.98 | 0.96 | 0.93 | 0.74 | 0.76 | 0.71 | 0.88 | 0.92 | 0.81 | 1.02 | 0.87 | 0.89 | 1.05 |
| 5.15 | 1.11 | 0.84 | 1.16 | 1.00 | 0.94 | 1.01 | 1.04 | 0.78 | 0.92 | 1.02 | 0.82 | 0.76 | 0.79 | 0.76 | 0.70 | 0.79 | 0.87 | 1.02 | 0.90 | 0.93 | 0.70 |
| 5.25 | 1.15 | 0.81 | 1.07 | 0.93 | 0.90 | 1.03 | 1.17 | 0.81 | 1.03 | 1.07 | 0.91 | 0.77 | 0.75 | 0.78 | 1.04 | 0.95 | 0.99 | 0.93 | 0.96 | 0.89 | 0.57 |
| 5.35 | 1.16 | 0.78 | 1.01 | 0.89 | 0.86 | 1.01 | 1.20 | 0.94 | 1.04 | 1.15 | 0.86 | 0.81 | 0.85 | 0.87 | 0.94 | 0.93 | 0.90 | 1.06 | 1.01 | 1.01 | 0.63 |
| 5.45 | 1.18 | 0.78 | 0.99 | 0.86 | 0.86 | 1.05 | 1.26 | 0.89 | 1.09 | 1.19 | 1.05 | 0.84 | 0.82 | 0.89 | 0.90 | 0.91 | 1.04 | 0.85 | 0.99 | 1.07 | 0.93 |
| 5.55 | 1.18 | 0.79 | 0.91 | 0.84 | 0.85 | 0.96 | 1.21 | 1.03 | 1.17 | 1.21 | 0.98 | 0.84 | 0.89 | 0.91 | 0.80 | 0.97 | 1.06 | 0.99 | 1.09 | 1.02 | 0.80 |
| 5.65 | 1.17 | 0.81 | 0.90 | 0.86 | 0.82 | 0.99 | 1.23 | 1.00 | 1.20 | 1.21 | 1.00 | 0.74 | 0.98 | 0.95 | 0.82 | 1.00 | 1.10 | 1.01 | 1.22 | 1.00 | 0.75 |
| 5.75 | 1.13 | 0.84 | 0.89 | 0.88 | 0.86 | 0.99 | 1.20 | 1.10 | 1.20 | 1.22 | 1.02 | 0.98 | 1.01 | 1.05 | 0.96 | 1.02 | 1.12 | 1.25 | 1.12 | 1.00 | 0.97 |
| 5.85 | 1.12 | 0.85 | 0.86 | 0.85 | 0.86 | 0.99 | 1.18 | 1.09 | 1.22 | 1.18 | 1.05 | 0.89 | 0.90 | 1.09 | 1.04 | 1.19 | 1.09 | 1.06 | 1.11 | 1.02 | 0.81 |
| 5.95 | 1.07 | 0.89 | 0.84 | 0.87 | 0.87 | 0.96 | 1.16 | 1.14 | 1.21 | 1.18 | 1.10 | 1.04 | 1.18 | 1.11 | 0.90 | 1.11 | 1.22 | 1.01 | 1.18 | 0.97 | 0.86 |

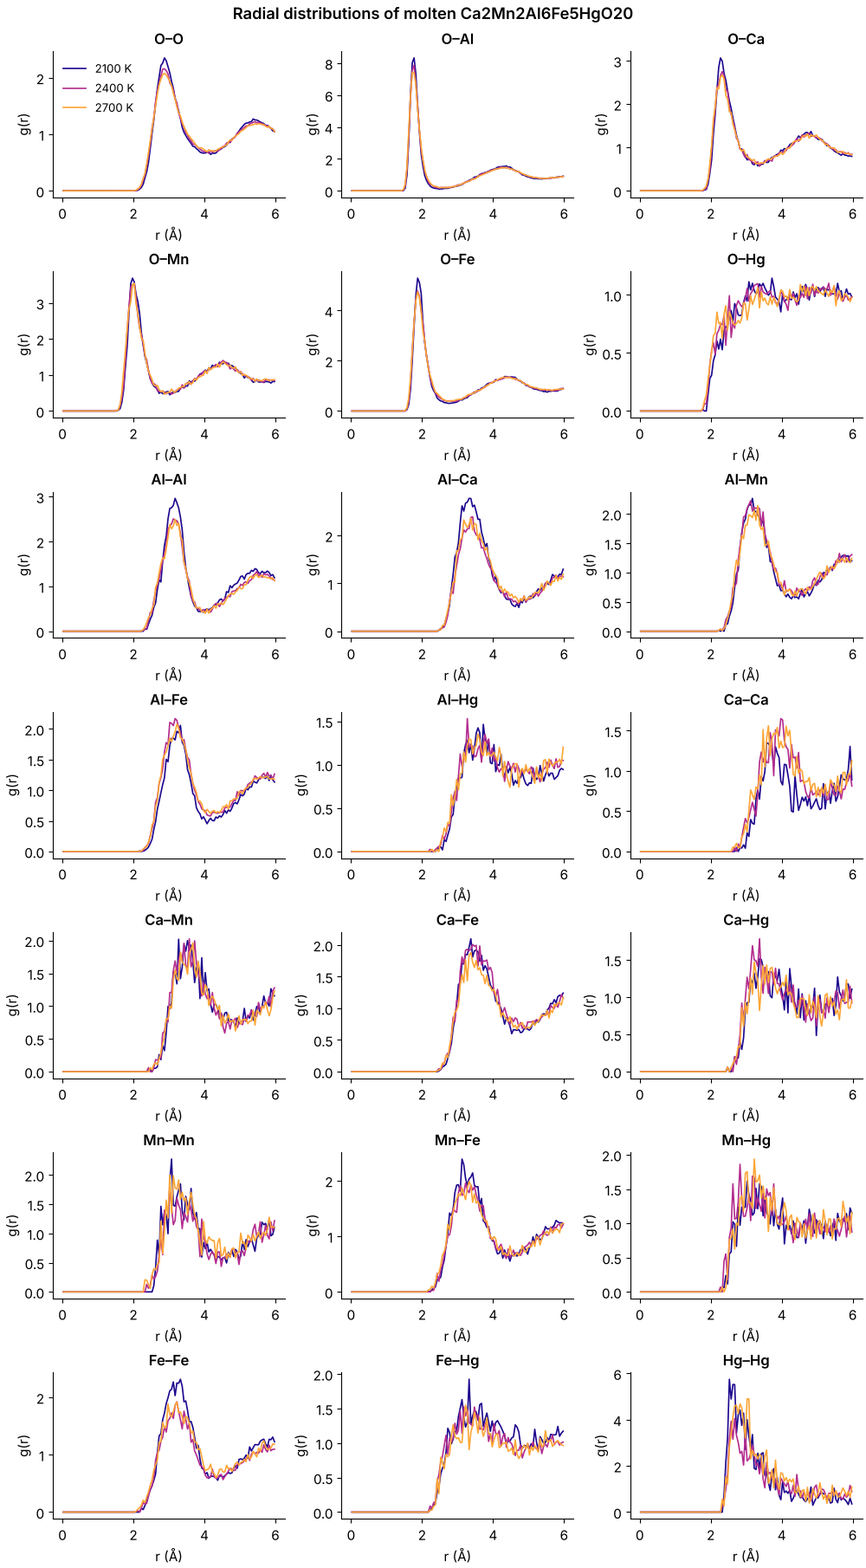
The radial distribution of each pair of elements in molten Ca2Mn2Al6Fe5HgO20, at 2100, 2400 and 2700 K.

The number of neighbours is the integral of 4πr²ρ g(r) out to the minimum after the first peak, on the finer steps. A peak under 0.8 doesn't count, and a pair is left out unless g(r), smoothed, then falls to under 1 and under 0.6 of the peak within the range gathered.

| T (K) | Pair | Peak (Å) | Height | Minimum (Å) | Of the second round the first | Of the first round the second |
| --- | --- | --- | --- | --- | --- | --- |
| 2100 | O–O | 2.88 | 2.4 | 4.25 | 12.02 | 12.02 |
| 2400 | O–O | 2.88 | 2.2 | 4.15 | 11.19 | 11.19 |
| 2700 | O–O | 2.88 | 2.1 | 4.30 | 11.82 | 11.82 |
| 2100 | O–Al | 1.78 | 8.3 | 2.55 | 1.26 | 4.20 |
| 2400 | O–Al | 1.78 | 7.9 | 2.50 | 1.25 | 4.18 |
| 2700 | O–Al | 1.73 | 7.4 | 2.60 | 1.26 | 4.20 |
| 2100 | O–Ca | 2.27 | 3.1 | 3.40 | 0.68 | 6.83 |
| 2400 | O–Ca | 2.33 | 2.8 | 3.40 | 0.65 | 6.50 |
| 2700 | O–Ca | 2.33 | 2.7 | 3.40 | 0.63 | 6.33 |
| 2100 | O–Mn | 1.98 | 3.7 | 2.85 | 0.46 | 4.60 |
| 2400 | O–Mn | 2.02 | 3.5 | 3.10 | 0.50 | 5.05 |
| 2700 | O–Mn | 2.02 | 3.5 | 2.95 | 0.46 | 4.62 |
| 2100 | O–Fe | 1.88 | 5.3 | 2.80 | 1.11 | 4.43 |
| 2400 | O–Fe | 1.88 | 4.8 | 2.90 | 1.13 | 4.52 |
| 2700 | O–Fe | 1.88 | 4.7 | 2.80 | 1.07 | 4.27 |
| 2100 | Al–Al | 3.18 | 3.0 | 3.95 | 3.38 | 3.38 |
| 2400 | Al–Al | 3.12 | 2.5 | 4.05 | 3.20 | 3.20 |
| 2700 | Al–Al | 3.18 | 2.5 | 4.05 | 3.10 | 3.10 |
| 2100 | Al–Ca | 3.33 | 2.8 | 4.65 | 1.95 | 5.85 |
| 2400 | Al–Ca | 3.43 | 2.4 | 4.70 | 1.72 | 5.16 |
| 2700 | Al–Ca | 3.38 | 2.4 | 4.75 | 1.82 | 5.47 |
| 2100 | Al–Mn | 3.18 | 2.3 | 4.40 | 1.36 | 4.09 |
| 2400 | Al–Mn | 3.12 | 2.2 | 4.40 | 1.41 | 4.23 |
| 2700 | Al–Mn | 3.33 | 2.1 | 4.35 | 1.28 | 3.85 |
| 2100 | Al–Fe | 3.33 | 2.1 | 4.10 | 2.52 | 3.02 |
| 2400 | Al–Fe | 3.18 | 2.2 | 4.15 | 2.91 | 3.49 |
| 2700 | Al–Fe | 3.23 | 2.1 | 4.35 | 3.05 | 3.66 |
| 2100 | Al–Hg | 3.58 | 1.4 | 5.00 | 0.85 | 5.13 |
| 2100 | Ca–Ca | 3.58 | 1.4 | 5.05 | 1.32 | 1.32 |
| 2400 | Ca–Ca | 3.98 | 1.7 | 4.80 | 1.48 | 1.48 |
| 2700 | Ca–Ca | 3.88 | 1.5 | 5.10 | 1.76 | 1.76 |
| 2100 | Ca–Mn | 3.53 | 2.0 | 4.90 | 1.88 | 1.88 |
| 2400 | Ca–Mn | 3.43 | 2.0 | 4.65 | 1.59 | 1.59 |
| 2700 | Ca–Mn | 3.68 | 2.0 | 4.90 | 1.74 | 1.74 |
| 2100 | Ca–Fe | 3.38 | 2.1 | 4.80 | 4.44 | 1.78 |
| 2400 | Ca–Fe | 3.43 | 2.0 | 4.85 | 4.74 | 1.90 |
| 2700 | Ca–Fe | 3.38 | 1.9 | 5.00 | 4.47 | 1.79 |
| 2100 | Ca–Hg | 3.38 | 1.5 | 5.00 | 0.88 | 1.76 |
| 2400 | Ca–Hg | 3.38 | 1.8 | 4.80 | 0.79 | 1.58 |
| 2700 | Ca–Hg | 3.23 | 1.5 | 5.15 | 0.91 | 1.82 |
| 2100 | Mn–Mn | 3.08 | 2.3 | 4.55 | 1.36 | 1.36 |
| 2400 | Mn–Mn | 3.03 | 1.7 | 4.50 | 1.18 | 1.18 |
| 2700 | Mn–Mn | 3.12 | 2.0 | 4.65 | 1.45 | 1.45 |
| 2100 | Mn–Fe | 3.12 | 2.4 | 4.50 | 3.95 | 1.58 |
| 2400 | Mn–Fe | 3.38 | 1.9 | 4.40 | 3.52 | 1.41 |
| 2700 | Mn–Fe | 3.33 | 2.0 | 4.65 | 3.85 | 1.54 |
| 2400 | Mn–Hg | 2.83 | 1.9 | 4.35 | 0.65 | 1.30 |
| 2700 | Mn–Hg | 3.23 | 1.9 | 4.70 | 0.81 | 1.62 |
| 2100 | Fe–Fe | 3.33 | 2.3 | 4.40 | 3.73 | 3.73 |
| 2400 | Fe–Fe | 3.23 | 1.9 | 4.40 | 3.14 | 3.14 |
| 2700 | Fe–Fe | 3.23 | 1.9 | 4.35 | 3.24 | 3.24 |
| 2100 | Hg–Hg | 2.53 | 5.7 | 4.70 | 1.29 | 1.29 |
| 2400 | Hg–Hg | 2.68 | 4.0 | 4.80 | 1.21 | 1.21 |
| 2700 | Hg–Hg | 2.83 | 4.7 | 4.80 | 1.40 | 1.40 |

## Diffusion

The mean squared displacement of O, in Å²:

| Time (ps) | 2100 K | 2400 K | 2700 K |
| --- | --- | --- | --- |
| 0.1 | 0.49 | 0.64 | 0.75 |
| 0.2 | 0.72 | 1.01 | 1.23 |
| 0.3 | 0.87 | 1.30 | 1.62 |
| 0.4 | 0.99 | 1.56 | 1.98 |
| 0.7 | 1.32 | 2.28 | 3.03 |
| 1.2 | 1.85 | 3.42 | 4.67 |
| 1.9 | 2.54 | 4.97 | 6.91 |
| 3.1 | 3.67 | 7.54 | 10.65 |
| 5.0 | 5.37 | 11.46 | 16.43 |
| 7.5 | 7.56 | 16.55 | 23.99 |
| 10.0 | 9.80 | 21.41 | 31.25 |
| 12.5 | 11.93 | 26.07 | 37.92 |
| 15.0 | 14.20 | 30.88 | 44.87 |
| 17.5 | 16.26 | 35.92 | 51.69 |
| 20.0 | 18.48 | 40.04 | 58.27 |

The mean squared displacement of Al, in Å²:

| Time (ps) | 2100 K | 2400 K | 2700 K |
| --- | --- | --- | --- |
| 0.1 | 0.27 | 0.38 | 0.43 |
| 0.2 | 0.41 | 0.61 | 0.74 |
| 0.3 | 0.49 | 0.79 | 0.99 |
| 0.4 | 0.55 | 0.95 | 1.22 |
| 0.7 | 0.73 | 1.40 | 1.87 |
| 1.2 | 0.99 | 2.13 | 2.95 |
| 1.9 | 1.33 | 3.14 | 4.42 |
| 3.1 | 1.84 | 4.75 | 6.83 |
| 5.0 | 2.59 | 7.18 | 10.48 |
| 7.5 | 3.63 | 10.26 | 15.33 |
| 10.0 | 4.61 | 13.20 | 20.20 |
| 12.5 | 5.54 | 16.69 | 24.85 |
| 15.0 | 6.43 | 19.69 | 29.58 |
| 17.5 | 7.39 | 23.05 | 33.73 |
| 20.0 | 8.31 | 25.62 | 38.22 |

The mean squared displacement of Ca, in Å²:

| Time (ps) | 2100 K | 2400 K | 2700 K |
| --- | --- | --- | --- |
| 0.1 | 0.54 | 0.69 | 0.77 |
| 0.2 | 0.85 | 1.20 | 1.38 |
| 0.3 | 1.04 | 1.57 | 1.83 |
| 0.4 | 1.21 | 1.89 | 2.26 |
| 0.7 | 1.62 | 2.72 | 3.49 |
| 1.2 | 2.23 | 4.06 | 5.63 |
| 1.9 | 2.98 | 5.85 | 8.61 |
| 3.1 | 4.20 | 8.82 | 13.83 |
| 5.0 | 5.98 | 12.92 | 22.29 |
| 7.5 | 8.38 | 17.56 | 32.77 |
| 10.0 | 10.80 | 22.42 | 43.85 |
| 12.5 | 12.85 | 28.19 | 54.00 |
| 15.0 | 14.83 | 34.90 | 63.14 |
| 17.5 | 16.57 | 41.78 | 72.23 |
| 20.0 | 19.81 | 47.99 | 83.56 |

The mean squared displacement of Mn, in Å²:

| Time (ps) | 2100 K | 2400 K | 2700 K |
| --- | --- | --- | --- |
| 0.1 | 0.48 | 0.58 | 0.65 |
| 0.2 | 0.88 | 1.13 | 1.34 |
| 0.3 | 1.12 | 1.50 | 1.86 |
| 0.4 | 1.32 | 1.82 | 2.31 |
| 0.7 | 1.84 | 2.72 | 3.58 |
| 1.2 | 2.67 | 4.23 | 5.63 |
| 1.9 | 3.81 | 6.37 | 8.50 |
| 3.1 | 5.59 | 9.94 | 13.54 |
| 5.0 | 8.30 | 15.19 | 21.62 |
| 7.5 | 11.59 | 21.62 | 32.30 |
| 10.0 | 15.03 | 27.54 | 42.99 |
| 12.5 | 18.32 | 33.84 | 51.88 |
| 15.0 | 22.01 | 40.46 | 60.72 |
| 17.5 | 26.36 | 46.83 | 69.06 |
| 20.0 | 29.60 | 52.51 | 78.83 |

The mean squared displacement of Fe, in Å²:

| Time (ps) | 2100 K | 2400 K | 2700 K |
| --- | --- | --- | --- |
| 0.1 | 0.40 | 0.50 | 0.57 |
| 0.2 | 0.69 | 0.95 | 1.13 |
| 0.3 | 0.87 | 1.26 | 1.57 |
| 0.4 | 1.02 | 1.54 | 1.97 |
| 0.7 | 1.40 | 2.33 | 3.11 |
| 1.2 | 1.98 | 3.57 | 4.93 |
| 1.9 | 2.77 | 5.31 | 7.41 |
| 3.1 | 4.07 | 8.21 | 11.59 |
| 5.0 | 6.16 | 12.87 | 18.33 |
| 7.5 | 8.82 | 18.98 | 27.49 |
| 10.0 | 11.70 | 25.09 | 36.70 |
| 12.5 | 13.84 | 31.36 | 45.89 |
| 15.0 | 16.49 | 37.80 | 55.23 |
| 17.5 | 18.78 | 44.31 | 64.31 |
| 20.0 | 21.46 | 49.67 | 74.66 |

The mean squared displacement of Hg, in Å²:

| Time (ps) | 2100 K | 2400 K | 2700 K |
| --- | --- | --- | --- |
| 0.1 | 0.23 | 0.27 | 0.30 |
| 0.2 | 0.74 | 0.89 | 0.99 |
| 0.3 | 1.32 | 1.62 | 1.85 |
| 0.4 | 1.83 | 2.33 | 2.71 |
| 0.7 | 2.77 | 4.01 | 4.92 |
| 1.2 | 3.77 | 6.06 | 7.87 |
| 1.9 | 5.41 | 8.71 | 11.92 |
| 3.1 | 7.86 | 13.12 | 18.88 |
| 5.0 | 11.69 | 19.68 | 29.48 |
| 7.5 | 16.48 | 27.03 | 43.13 |
| 10.0 | 21.31 | 33.10 | 57.30 |
| 12.5 | 25.21 | 40.64 | 70.76 |
| 15.0 | 30.41 | 46.68 | 82.70 |
| 17.5 | 36.64 | 49.97 | 96.04 |
| 20.0 | 43.67 | 54.15 | 102.04 |

D is a sixth of the slope between a tenth and four tenths of the run, with an error from resampling the atoms. The table has it in 10⁻⁵ cm²/s, which is a tenth of an Å²/ps.

| Element | 2100 K | 2400 K | 2700 K |
| --- | --- | --- | --- |
| O | 1.46 ± 0.08 | 3.19 ± 0.14 | 4.63 ± 0.21 |
| Al | 0.63 ± 0.06 | 2.08 ± 0.15 | 3.08 ± 0.25 |
| Ca | 1.47 ± 0.24 | 3.96 ± 0.65 | 6.71 ± 1.14 |
| Mn | 2.39 ± 0.72 | 4.17 ± 0.76 | 6.26 ± 0.71 |
| Fe | 1.68 ± 0.15 | 4.14 ± 0.40 | 6.22 ± 0.55 |
| Hg | 3.46 ± 0.72 | 3.88 ± 0.45 | 8.31 ± 1.63 |

## Ionic conductivity

If the ions moved independently with their nominal charges, σ would be Σ N q² D / (V kT), which is 16.02 S/cm when q is in e, D in Å²/ps, V in Å³ and kT in eV. At 2100 K that is 16.02 × (180 × 2² × 0.1456 + 54 × 3² × 0.0631 + 18 × 2² × 0.1474 + 18 × 3² × 0.2391 + 45 × 2² × 0.1681 + 9 × 2² × 0.3461)/(4482 × 0.1810) = 4.49 S/cm. Ions that are bound in a complex move together and carry less. So the second value uses the growth of the squared total dipole, Σ q r, between 1 and 3 ps, in the place of 6 t Σ N q² D. Its error is from five blocks.

| T (K) | Independent (S/cm) | Dipole's growth over 6 t V (e²/Å ps) | Together (S/cm) |
| --- | --- | --- | --- |
| 2100 | 4.49 ± 0.28 | 3.28e-2 ± 5.76e-3 | 2.90 ± 0.51 |
| 2400 | 8.66 ± 0.33 | 7.30e-2 ± 1.34e-2 | 5.65 ± 1.04 |
| 2700 | 11.24 ± 0.39 | 1.67e-1 ± 2.52e-2 | 11.51 ± 1.73 |

## Viscosity

The viscosity is V/kT times the integral of a shear stress's correlation with itself. Five independent shear stresses were followed, each in two halves of the run, and the error is the standard error of those ten. The table has the integral in mPa s against its upper limit.

| Limit (ps) | 2100 K | 2400 K | 2700 K |
| --- | --- | --- | --- |
| 0.2 | 4.73 ± 0.40 | 3.67 ± 0.26 | 3.16 ± 0.19 |
| 0.4 | 7.21 ± 0.75 | 5.11 ± 0.47 | 4.18 ± 0.36 |
| 0.6 | 9.08 ± 1.11 | 5.86 ± 0.67 | 4.68 ± 0.54 |
| 0.8 | 10.51 ± 1.44 | 6.53 ± 0.90 | 5.05 ± 0.68 |
| 1.0 | 11.45 ± 1.82 | 6.99 ± 1.07 | 5.16 ± 0.78 |
| 1.2 | 12.35 ± 2.19 | 7.35 ± 1.22 | 5.23 ± 0.84 |
| 1.4 | 13.05 ± 2.52 | 7.77 ± 1.32 | 5.25 ± 0.94 |
| 1.6 | 13.44 ± 2.82 | 8.03 ± 1.42 | 5.35 ± 1.07 |
| 1.8 | 13.81 ± 3.05 | 8.35 ± 1.52 | 5.33 ± 1.20 |
| 2.0 | 14.17 ± 3.25 | 8.75 ± 1.60 | 5.52 ± 1.26 |
| 2.2 | 14.44 ± 3.41 | 9.13 ± 1.69 | 5.87 ± 1.27 |
| 2.4 | 14.66 ± 3.57 | 9.24 ± 1.77 | 6.14 ± 1.24 |
| 2.6 | 14.68 ± 3.72 | 9.23 ± 1.87 | 6.30 ± 1.30 |
| 2.8 | 14.69 ± 3.84 | 8.97 ± 1.95 | 6.66 ± 1.37 |
| 3.0 | 14.65 ± 3.93 | 8.64 ± 2.04 | 6.91 ± 1.39 |
| 3.2 | 14.50 ± 3.98 | 8.48 ± 2.07 | 7.28 ± 1.41 |
| 3.4 | 14.30 ± 4.02 | 8.31 ± 2.14 | 7.51 ± 1.47 |
| 3.6 | 14.18 ± 4.01 | 8.38 ± 2.28 | 7.57 ± 1.54 |
| 3.8 | 14.15 ± 3.96 | 8.44 ± 2.46 | 7.76 ± 1.58 |
| 4.0 | 13.97 ± 3.85 | 8.51 ± 2.61 | 7.92 ± 1.65 |

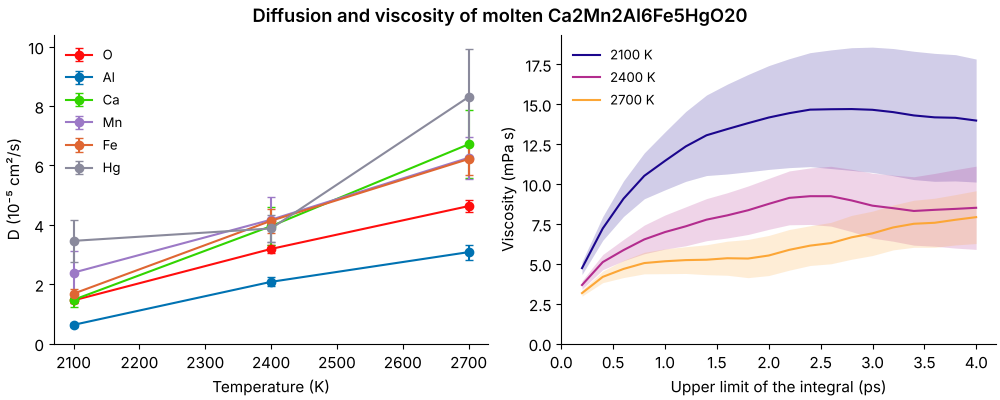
Each element's diffusion coefficient in molten Ca2Mn2Al6Fe5HgO20 against temperature (left), and the Green–Kubo integral of its shear stress with its standard error (right). Its noise grows with the limit, so a viscosity is read from the first stretch that rises by under 15%, if there is one, and leaves out any later drift.

Noise grows with the limit, so the value taken is the mean over the first stretch, from 0.6, 1, 1.4 or 2 ps to twice that, in which the integral rises by under 15%. Half that stretch's change is added to its error in quadrature. Failing such a stretch the last is used, and gives only a lower limit if the rise is larger than the error. At 2100 K it is 14.12 ± 3.37 mPa s, from 1.4 to 2.8 ps. At 2400 K it is 8.74 ± 2.05 mPa s, from 2 to 4 ps. At 2700 K it is 5.03 ± 0.76 mPa s, from 0.6 to 1.2 ps.

In the runs of the melt the potential warned, for 4% of the configurations, that its answers are less reliable.
